# Polymorphs under pressure: Ca2Hf3Se8S24, polymorph S2

DFT here is VASP in r²SCAN+rVV10.

The nominal charges in Ca2Hf3Se8S24 are Ca +2, Hf +4, Se +4 and S -2.

## The polymorphs of Ca2Hf3Se8S24 under pressure

Pressure favours the denser polymorph, since its free energy rises at a rate equal to its volume. All are counted from S2, which has the lowest free energy at 300 K among those calculated in DFT, though it need not have the lowest static energy. To first order, one that lies ΔF above it and differs in volume by ΔV overtakes it at P = −ΔF/ΔV, where one GPa times one Å³ is 6.2415 meV. The static energy ΔE gives a second estimate, without vibrations or the orderings' entropy.

No new runs are needed for this. A static energy is that of the polymorph's lowest state, as it was relaxed for the ranking in r²SCAN+rVV10, with no spin–orbit coupling, and a volume is the mean over its states by their shares at 300 K. The free energies are those of the polymorphs' ranking, which adds the learned potential's harmonic vibrations and the orderings' entropy to DFT's energies. A relaxation settles a volume only roughly, so a ΔV within a chosen 0.5%, here 0.125 Å³/atom, is taken to leave the crossing unresolved.

| polymorph | volume (Å³/atom) | ΔV (Å³/atom) | ΔF at 300 K (meV/atom) | static ΔE (meV/atom) | crossing at 300 K (GPa) | static crossing (GPa) |
| --- | --- | --- | --- | --- | --- | --- |
| S2 | 25.094 | 0.000 | 0.00 | 0.00 | — | — |
| S3 | 25.201 | +0.107 | +0.03 | +0.18 | unresolved | unresolved |
| S4 | 26.551 | +1.457 | +1.26 | +2.76 | none | none |
| S6 | 25.302 | +0.208 | +1.38 | +1.90 | none | none |
| S1 | 25.601 | +0.507 | +1.94 | +1.60 | none | none |
| S5 | 24.928 | -0.166 | +2.24 | +1.46 | 2.16 | 1.41 |
| S7 | 24.986 | -0.108 | +3.24 | +2.58 | unresolved | unresolved |
| S8 | 25.920 | +0.826 | +3.70 | +3.81 | none | none |
| S30 | 25.504 | +0.410 | +4.16 | +5.85 | none | none |
| S22 | 26.604 | +1.510 | +4.30 | +6.71 | none | none |
| S237 | 23.883 | -1.211 | +23.80 | +19.05 | 3.15 | 2.52 |
| S546 | 26.119 | +1.025 | +24.82 | +25.47 | none | none |

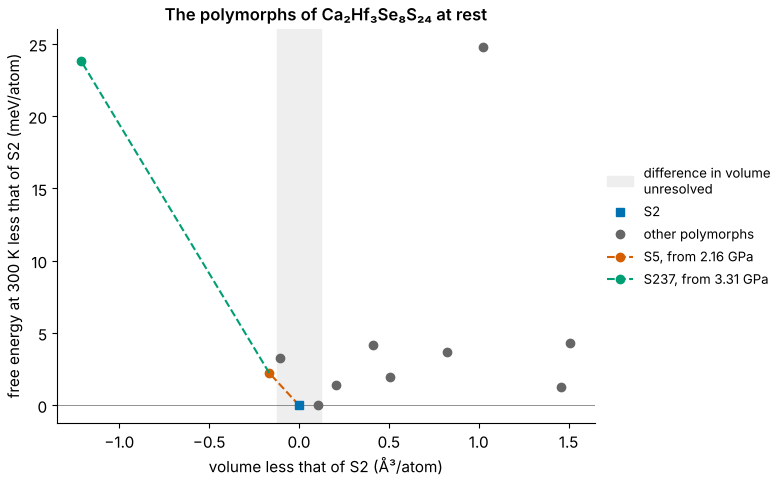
Each polymorph's free energy at 300 K against its static volume, both counted from those of S2. Pressure favours the points to the left. A dashed line leads to each polymorph that takes over, and its steepness is proportional to the pressure at which it does.

First order neglects that two polymorphs may compress differently, so it holds only at a pressure that is small beside the bulk modulus. That of S2 is 16.8 GPa, and the order is followed to a fifth of it, 3.4 GPa. At 300 K, S5 takes over from S2 at 2.24/(0.166 × 6.2415) = 2.16 GPa. Moving their difference in volume by 0.125 either way makes that 1.23 to above 3.4 GPa, and each meV per atom of error in their free energies moves it by 0.97 GPa. At 300 K, S237 takes over from S5 at 21.56/(1.045 × 6.2415) = 3.31 GPa. Moving their difference in volume by 0.125 either way makes that 2.95 to above 3.4 GPa, and each meV per atom of error in their free energies moves it by 0.15 GPa. Allowing for a volume that is up to 0.125 Å³/atom smaller than calculated, S3 might overtake S2 below 2.16 GPa. Allowing for a volume that is up to 0.125 Å³/atom smaller than calculated, S7 might overtake S5 below 3.31 GPa.

warning: A takeover at over about a twelfth of the bulk modulus can be far off in first order, or not happen at all. The less dense polymorph is often the softer, so the difference in volume shrinks under pressure, which no range here covers.

### How far to trust it

The thermal terms are the learned potential's and harmonic, which is poor for a polymorph with soft modes, and nothing here measures their error. The volumes are static ones at rest, so thermal expansion is left out. Only polymorphs that were calculated in DFT are compared, so a denser one that is high at rest would be missed, and so would decomposition into other compounds.
